# The statistical mechanics of In4TeCl16

The nominal charges in In4TeCl16 are In +3, Te +4 and Cl -1. This works out the orderings within each of its polymorphs, which polymorph is lowest at each temperature, and whether it would split into other compounds. These energies come from a learned interatomic potential, not from DFT, and are for static structures at zero pressure. Heights are in meV per atom above the lowest state that the search found. A structure is given by its space group, its conventional cell in Å and degrees, and one atom of each site, with its Wyckoff position and fractional coordinates. Wave vectors and meshes refer to the primitive cell that was calculated, which isn't always the one printed. An atom's neighbours are those within 1.2 times the distance of its nearest, with each distance scaled by the two atoms' covalent radii, and any within the sum of those radii.

## Exchanges

The energy in eV to exchange two atoms and relax, from the cheapest to the dearest exchange tried:
In S1, in a cell of 42 atoms: In with Te, 2.20 to 2.31.
In S2, in a cell of 42 atoms: In with Te, 2.21 to 2.29.
In S3, in a cell of 42 atoms: In with Te, 2.20 to 2.27.
In S4, in a cell of 42 atoms: In with Te, 2.21 to 2.27.
In S5, in a cell of 42 atoms: In with Te, 2.21 to 2.27.
In S6, in a cell of 42 atoms: In with Te, 2.18 to 2.30.
In S7, in a cell of 42 atoms: In with Te, 2.20 to 2.26.
In S8, in a cell of 42 atoms: In with Te, 2.20 to 2.27.
In S9, in a cell of 42 atoms: In with Te, 2.21 to 2.31.
In S10, in a cell of 42 atoms: In with Te, 2.22 to 2.31.
In S11, in a cell of 42 atoms: In with Te, 2.21 to 2.29.
In S12, in a cell of 42 atoms: In with Te, 2.22 to 2.28.

## Competing phases

57 phases of these elements were relaxed in the same potential. They are known or predicted structures, some with an element swapped. The lowest mixture of them with the composition In4TeCl16, by shares of the atoms, with formation energies in eV per atom:
0.2381 of TeCl4 (C2/c), -0.5506
0.7619 of InCl3 (C2/m), -1.2501
The mixture's formation energy is -1.0836 and that of the lowest state of In4TeCl16 is -1.0673 eV per atom, so the crystal lies 16.3 meV/atom above the mixture at 0 K, without zero-point energy. At 0 K in this potential, In4TeCl16 is unstable against decomposition into TeCl4 and InCl3. A competing phase that the list lacks would raise that height.

Other phases, with the space group that each started in, its formation energy in eV per atom and its height in meV per atom above that mixture's plane, which isn't unique, as the mixture has fewer phases than elements:
Te3Cl2 (P21/c) -0.285, 0
TeCl4 (I41/amd) -0.551, 0
TeCl4 (Pmn21) -0.544, +6
Te (P3221) 0.000, +20
Te (P3121) 0.000, +20
Te (Cmmm) 0.000, +20
Te2Cl (Pnma) -0.220, +21
TeCl (C2/m) -0.325, +26
TeCl (P-1) -0.293, +59
Te (Pm-3m) 0.066, +86
InCl4 (C2/m) -0.975, +162
TeCl6 (R-3) -0.354, +234
In3Cl7 (Pna21) -1.125, +238
TeCl6 (P4/mnc) -0.328, +261
InCl5 (Pm) -0.769, +292
InCl2 (I41/a) -1.124, +315
InCl2 (Pnna) -1.115, +324
In5Cl9 (R-3c) -1.096, +397
In4Cl7 (C2/c) -1.082, +426
In4Cl7 (R-3m) -1.079, +429
InTeCl (Pnnm) -0.786, +432
InTeCl (P21/c) -0.783, +435
InTeCl (P21/c) -0.780, +438
In2Cl3 (Pnma) -1.045, +545
In2Cl3 (P212121) -1.042, +548
In2Te5 (I4/m) -0.298, +560
In2Te5 (C2/c) -0.294, +564
In2Te5 (C2/m) -0.294, +564
In2Te5 (Cc) -0.293, +564
Cl2 (Cmce) 0.000, +683
In7Cl9 (Pa-3) -0.992, +684
Cl2 (P42/ncm) 0.080, +763
In3Te3Cl (Pnma) -0.585, +786
In2Te3 (Cc) -0.406, +786
In2Te3 (Imm2) -0.403, +789
In2Te3 (P61) -0.391, +801
In7Te10 (R32) -0.416, +811
In2Te3 (F-43m) -0.360, +833
In11Te16 (P-4m2) -0.329, +885
In3Te4 (R-3m) -0.377, +900
InCl (P213) -0.872, +945
InCl (Cmcm) -0.869, +948
InCl (Cmc21) -0.869, +948
InTe (P-6m2) -0.416, +1070
InTe (R3m) -0.416, +1070
InTe (P63/mmc) -0.415, +1070
InTe (Fm-3m) -0.352, +1133
In4Te3 (Pnnm) -0.359, +1336
In3Te2 (R-3m) -0.298, +1480
In2Te (P-3m1) -0.230, +1744
In (I4/mmm) 0.000, +2951
In (P63/mmc) 0.004, +2955
In (R-3m) 0.006, +2957
In (I-43m) 0.015, +2966

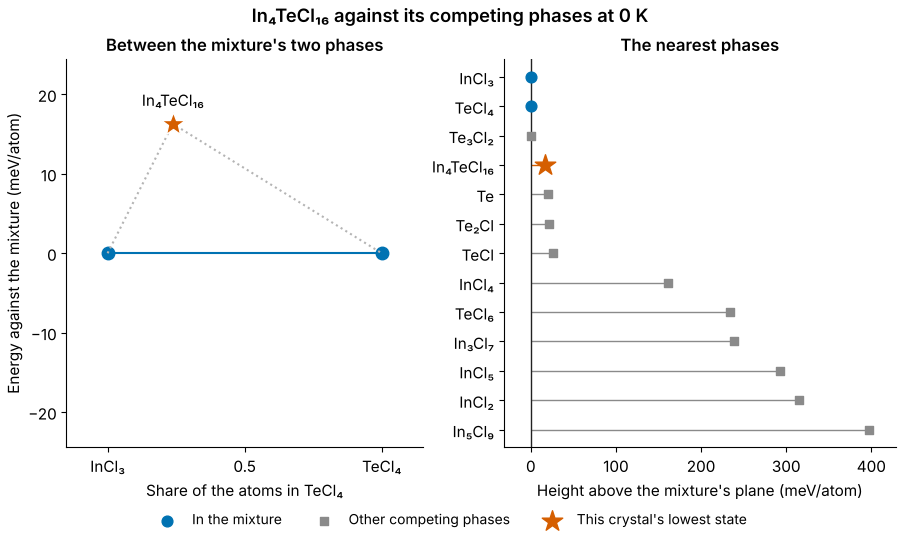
At 0 K the lowest state of In4TeCl16 lies 16.3 meV/atom above the lowest mixture of the competing phases that were tried, which by shares of the atoms is 76% InCl3 and 24% TeCl4. On the right, the lowest form of each nearby phase is set against a plane through the mixture's energies. With fewer phases than elements that plane isn't unique, so the other phases' heights depend on its choice.

## The polymorphs against temperature

A polymorph is one ordered structure, or one framework with all its orderings, and states of nearly the same structure count as one. Its free energy is its static energy, with the free energy of its own orderings if it has any, plus harmonic vibrations, which for a framework are interpolated between those of up to three orderings. The symmetry copies of a framework's lowest ordering don't count as entropy in it. Polymorphs don't mix: at each temperature the crystal takes the one of lowest free energy. The harmonic estimate flatters floppy frameworks, above all when hot, and knows nothing of melting. Orderings are worked out for only a few frameworks at most, so any other polymorph has no entropy of mixing, and its free energy is an upper bound.

In this potential, at 100, 200, 300 and 450 K In4TeCl16 is unstable, and would split into InCl3 and TeCl4; at 600 K it is unstable, and would split into InCl3 and TeCl4 gas; at 750 K it is unstable, and would split into In2Cl6 gas and TeCl4 gas; at 900 K it is unstable, and would split into InCl3 gas and TeCl4 gas. The products are the lowest mixture of the competing phases at each temperature, as ordered harmonic solids or ideal gases at 1 bar. There are no liquids, so a temperature at which a gas appears is rough. They form no solid solutions, which flatters a hot crystal. Nothing here says how fast it would split. Among the products at 0 K, InCl3 came from a known structure with an element swapped. TeCl4 had over 1% of imaginary modes in a small supercell, which were counted as real, so the products' free energy is rough.

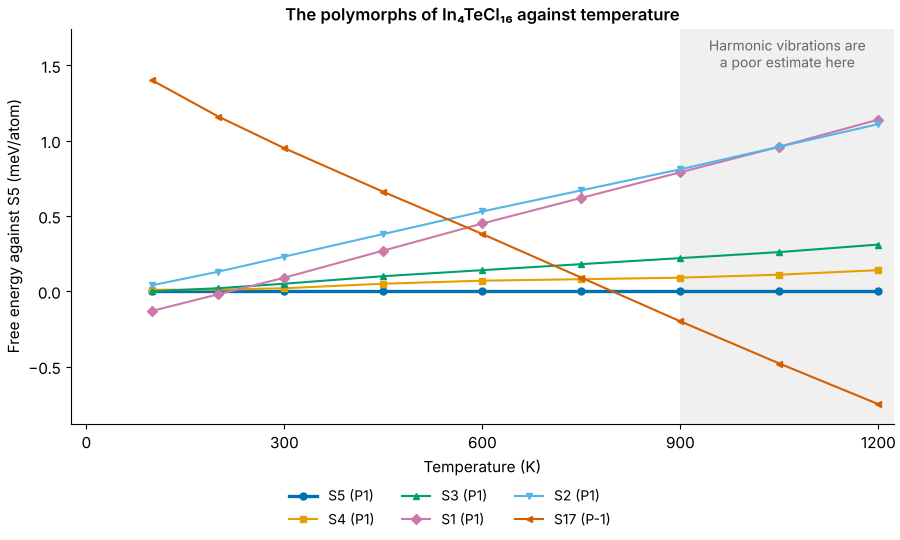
The free energies of the 6 polymorphs that come nearest to the lowest at some temperature up to 900 K, each with harmonic vibrations and any orderings of its own. The lowest is S1 from 100 to 200 K, S5 from 300 to 750 K and S17 at 900 K. The next is S4 at 300 K, 0.0 meV/atom higher, and S5 at 900 K, 0.2 meV/atom higher.

